# Phonon polaritons: Sr3V5F26, polymorph S2

The nominal charges in Sr3V5F26 are Sr +2, V +4 and F -1.

The modes are from r²SCAN+rVV10 with a Hubbard U of 5.04 eV on V, and the response to a field from HSE06, in our DFT code. The log of the vibrations tells of the spins and the U.

Light and a polar vibration of the same frequency mix into a phonon polariton. Its wave vector is k = 2πν√ε(ν), where ε(ν) is ε∞ plus each mode's S/(ν₀² − ν²). The strengths S follow from the Born charges and the modes, and are printed in the log of the infrared spectrum.

With ε∞ of 2.365, 2.421 and 2.398 along x, y and z, and without damping, these give the following. A dash marks a negative permittivity, at which no wave travels. Only the diagonal is used, which is approximate in a crystal of this low symmetry.

| cm⁻¹ | ε xx | ε yy | ε zz | k/2π along x, y, z's fields (cm⁻¹) |
| --- | --- | --- | --- | --- |
| 10.4 | 9.94 | 8.93 | 7.70 | 33 31 29 |
| 20.4 | 10.37 | 9.12 | 7.84 | 66 62 57 |
| 30.4 | 11.37 | 9.64 | 8.16 | 103 94 87 |
| 40.4 | 15.27 | 7.86 | 9.25 | 158 113 123 |
| 50.4 | 7.75 | 9.29 | 7.76 | 140 154 140 |
| 60.4 | 16.40 | 10.53 | 7.19 | 245 196 162 |
| 70.4 | 6.61 | 12.28 | 6.32 | 181 247 177 |
| 80.4 | 4.55 | 9.58 | 7.41 | 172 249 219 |
| 90.4 | 11.89 | 9.14 | 9.39 | 312 273 277 |
| 100.4 | 17.65 | 1.00 | 4.04 | 422 101 202 |
| 110.4 | 37.06 | 24.47 | 10.52 | 672 546 358 |
| 120.4 | 58.03 | 8.64 | 10.67 | 917 354 393 |
| 130.4 | 2.82 | 17.50 | 9.41 | 219 546 400 |
| 140.4 | -37.53 | 0.53 | -16.24 | – 102 – |
| 150.4 | -7.60 | 5.11 | -15.74 | – 340 – |
| 160.4 | -99.77 | -309.56 | -170.60 | – – – |
| 170.4 | 0.18 | -18.07 | -3.36 | 72 – – |
| 180.4 | 0.95 | 0.21 | 4.56 | 175 82 385 |
| 190.4 | 3.01 | 4.67 | 1.29 | 330 411 216 |
| 200.4 | 2.13 | 0.89 | 4.89 | 293 190 443 |
| 210.4 | 2.13 | 2.71 | 10.57 | 307 346 684 |
| 220.4 | 1.62 | 0.59 | 0.53 | 280 169 160 |
| 230.4 | 2.72 | 8.19 | 9.76 | 380 659 720 |
| 240.4 | 2.59 | 25.89 | 11.40 | 387 1223 812 |
| 250.4 | 2.49 | 4.96 | 1.37 | 395 558 294 |
| 260.4 | 2.79 | -3.18 | 0.92 | 435 – 250 |
| 270.4 | 3.69 | 251.67 | 43.05 | 520 4290 1774 |
| 280.4 | 2.73 | 4.03 | -5.30 | 464 563 – |
| 290.4 | 4.20 | 0.17 | 1.03 | 595 120 295 |
| 300.4 | -15.35 | -3.97 | 2.63 | – – 487 |
| 310.4 | -1.75 | -40.03 | -10.71 | – – – |
| 320.4 | 1.96 | -0.14 | 1.85 | 448 – 436 |
| 330.4 | 3.08 | 1.34 | -0.74 | 580 383 – |
| 340.4 | 2.01 | 2.67 | 4.02 | 482 557 683 |
| 350.4 | 1.33 | 2.48 | 2.23 | 404 551 523 |
| 360.4 | 2.19 | 1.21 | 2.82 | 534 397 605 |
| 370.4 | 3.23 | 3.12 | 3.26 | 666 654 669 |
| 380.4 | 3.69 | 3.98 | 3.56 | 731 759 718 |
| 390.4 | 2.99 | 2.54 | 3.86 | 675 622 767 |
| 400.4 | 3.66 | 3.99 | 4.38 | 766 800 838 |
| 410.4 | 3.91 | 4.21 | 3.86 | 811 842 807 |
| 420.4 | 4.16 | 4.91 | 4.55 | 857 932 897 |
| 430.4 | 4.46 | 5.80 | 5.34 | 909 1037 995 |
| 440.4 | 4.68 | 6.11 | 5.13 | 953 1089 998 |
| 450.4 | 5.22 | 7.69 | 6.41 | 1029 1249 1140 |
| 460.4 | 7.23 | 10.83 | 10.58 | 1238 1515 1498 |
| 470.4 | 5.89 | 24.34 | 10.69 | 1141 2321 1538 |
| 480.4 | 6.94 | 38.96 | 38.17 | 1265 2999 2968 |
| 490.4 | -6.15 | -10.19 | -13.71 | – – – |
| 500.4 | 4.01 | 0.40 | 1.08 | 1002 317 520 |
| 510.4 | 5.29 | 6.44 | 3.90 | 1174 1295 1008 |
| 520.4 | 5.98 | 1.82 | 3.08 | 1272 702 914 |
| 530.4 | 7.20 | 4.49 | 4.26 | 1423 1124 1095 |
| 540.4 | 9.44 | 7.98 | 5.49 | 1660 1527 1266 |
| 550.4 | 39.69 | 48.68 | 9.93 | 3468 3840 1735 |
| 560.4 | 21.23 | 87.65 | 35.67 | 2582 5246 3347 |
| 570.4 | 3.86 | -7.34 | 3.84 | 1121 – 1117 |
| 580.4 | 4.69 | -5.38 | 5.75 | 1257 – 1391 |
| 590.4 | -171.64 | -20.40 | 14.21 | – – 2226 |
| 600.4 | 13.52 | -4.51 | -19.17 | 2208 – – |
| 610.4 | -14.10 | -0.87 | -1.70 | – – – |
| 620.4 | -2.92 | 1.01 | 5.65 | – 622 1475 |
| 630.4 | 9.95 | 6.79 | -8.82 | 1988 1642 – |
| 640.4 | -7.25 | -4.36 | 0.58 | – – 490 |
| 650.4 | -1.63 | 0.19 | 3.43 | – 282 1205 |
| 660.4 | 2.71 | 1.80 | 38.39 | 1087 885 4092 |
| 670.4 | 11.18 | 2.30 | -2.52 | 2241 1016 – |
| 680.4 | -5.39 | 0.73 | -6.18 | – 583 – |
| 690.4 | -2.17 | 2.31 | -3.30 | – 1049 – |
| 700.4 | 0.08 | 8.09 | -1.87 | 195 1992 – |
| 710.4 | -2.58 | -7.52 | -1.76 | – – – |
| 720.4 | -1.05 | -2.15 | -1.05 | – – – |
| 730.4 | -0.46 | -0.93 | -0.63 | – – – |
| 740.4 | 0.31 | -0.20 | -0.29 | 412 – – |
| 750.4 | -0.33 | -0.16 | -0.10 | – – – |
| 760.4 | 0.07 | 0.16 | 0.11 | 196 308 255 |
| 770.4 | 0.28 | 0.37 | 0.29 | 408 471 412 |
| 780.4 | 0.44 | 0.54 | 0.43 | 520 572 514 |
| 790.4 | 0.58 | 0.67 | 0.56 | 601 647 592 |
| 800.4 | 0.69 | 0.78 | 0.67 | 667 708 657 |
| 810.4 | 0.79 | 0.88 | 0.77 | 722 760 713 |
| 820.4 | 0.88 | 0.96 | 0.86 | 771 805 762 |
| 830.4 | 0.96 | 1.04 | 0.94 | 814 846 806 |
| 840.4 | 1.03 | 1.11 | 1.01 | 854 884 846 |
| 850.4 | 1.10 | 1.17 | 1.08 | 891 919 884 |
| 860.4 | 1.16 | 1.22 | 1.14 | 925 951 918 |
| 870.4 | 1.21 | 1.27 | 1.19 | 957 982 951 |
| 880.4 | 1.26 | 1.32 | 1.25 | 988 1012 983 |
| 890.4 | 1.31 | 1.36 | 1.29 | 1017 1040 1012 |
| 900.4 | 1.35 | 1.40 | 1.34 | 1045 1067 1041 |
| 910.4 | 1.39 | 1.44 | 1.38 | 1072 1093 1068 |
| 920.4 | 1.42 | 1.48 | 1.41 | 1098 1118 1095 |
| 930.4 | 1.46 | 1.51 | 1.45 | 1124 1143 1120 |
| 940.4 | 1.49 | 1.54 | 1.48 | 1148 1167 1145 |
| 950.4 | 1.52 | 1.57 | 1.51 | 1172 1190 1170 |
| 960.4 | 1.55 | 1.60 | 1.54 | 1195 1213 1193 |
| 970.4 | 1.58 | 1.62 | 1.57 | 1218 1236 1217 |

Where some of the whole tensor's principal values are negative and others positive the crystal is hyperbolic, and guides light on cones. These are the ranges over which the number of negative values stays the same, leaving out those narrower than 3 cm⁻¹:

| From (cm⁻¹) | To (cm⁻¹) | Signs |
| --- | --- | --- |
| 75 | 79 | one principal value negative |
| 122 | 131 | one principal value negative |
| 135 | 139 | one principal value negative |
| 153 | 157 | two negative |
| 160 | 163 | one principal value negative |
| 177 | 181 | one principal value negative |
| 183 | 187 | one principal value negative |
| 188 | 192 | one principal value negative |
| 196 | 202 | one principal value negative |
| 205 | 209 | one principal value negative |
| 221 | 224 | one principal value negative |
| 237 | 240 | one principal value negative |
| 241 | 244 | one principal value negative |
| 258 | 264 | one principal value negative |
| 278 | 283 | one principal value negative |
| 284 | 291 | one principal value negative |
| 313 | 319 | one principal value negative |
| 475 | 479 | one principal value negative |
| 481 | 487 | one principal value negative |
| 489 | 496 | two negative |
| 496 | 504 | one principal value negative |
| 513 | 522 | one principal value negative |
| 551 | 559 | one principal value negative |
| 561 | 564 | one principal value negative |
| 567 | 575 | one principal value negative |
| 579 | 590 | one principal value negative |
| 590 | 594 | two negative |
| 597 | 601 | two negative |
| 604 | 621 | two negative |
| 621 | 627 | one principal value negative |
| 627 | 631 | two negative |
| 632 | 637 | two negative |
| 639 | 646 | two negative |
| 646 | 655 | two negative |
| 655 | 659 | two negative |
| 662 | 665 | one principal value negative |
| 665 | 669 | two negative |
| 669 | 673 | one principal value negative |
| 673 | 682 | two negative |
| 683 | 705 | two negative |
| 705 | 717 | all three negative |
| 717 | 740 | two negative |
| 741 | 744 | one principal value negative |
| 744 | 750 | two negative |
| 750 | 779 | one principal value negative |

A flat face binds a surface polariton near where ε rises through −1, and a small sphere resonates where it rises through −2. Taking each axis as if it were isotropic, and leaving out crossings that lie within 1 cm⁻¹ of a mode with strength along that axis:

| Axis | ε = −1 (cm⁻¹) | ε = −2 (cm⁻¹) |
| --- | --- | --- |
| x | 47, 65, 69, 77, 97, 113, 119, 127, 136, 144, 156, 166, 173, 196, 206, 337, 491, 554, 568, 594, 598, 623, 633, 645, 652, 657, 663, 697, 721, 746 | 47, 64, 69, 77, 97, 112, 119, 127, 136, 143, 156, 337, 491, 553, 568, 594, 598, 622, 633, 645, 650, 656, 691, 713, 745 |
| y | 76, 100, 119, 166, 180, 186, 194, 199, 206, 234, 239, 242, 262, 272, 286, 289, 316, 359, 479, 488, 497, 516, 554, 578, 585, 593, 610, 633, 657, 663, 676, 729 | 76, 100, 119, 166, 179, 186, 194, 198, 206, 234, 239, 261, 272, 285, 315, 478, 495, 515, 554, 577, 584, 592, 603, 606, 643, 656, 675, 721 |
| z | 99, 119, 151, 157, 162, 166, 171, 190, 206, 235, 242, 248, 259, 285, 312, 464, 477, 485, 495, 566, 611, 634, 639, 648, 656, 671, 704, 721 | 119, 151, 157, 162, 166, 190, 206, 235, 247, 259, 282, 311, 464, 476, 484, 494, 610, 633, 639, 648, 656, 671, 700, 709 |

With a break of under 0.5 cm⁻¹ taken as none, the widest band in which ε is under −1 is 673.0–696.6 cm⁻¹ along x, 705.3–729.5 cm⁻¹ along y and 673.0–703.6 cm⁻¹ along z. Such a band can end within 1 cm⁻¹ of a mode, and so at a crossing that the table leaves out.

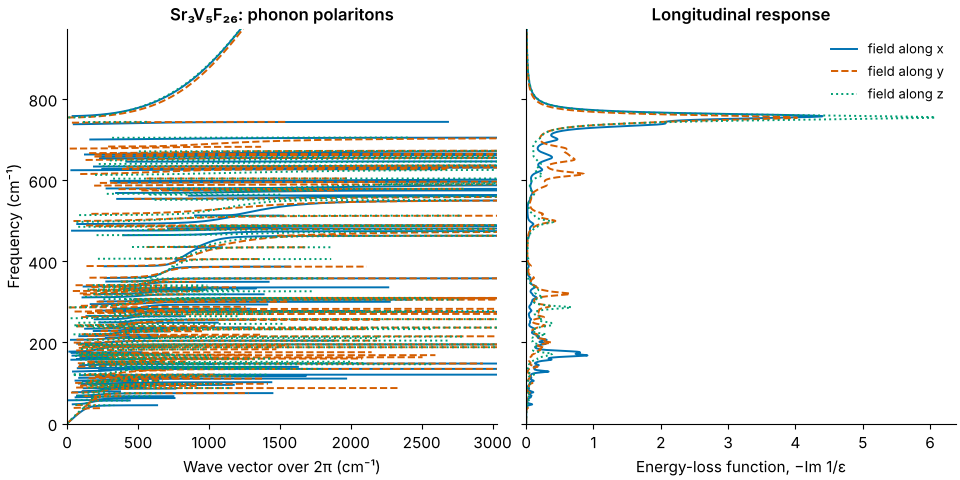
Left: the dispersion of light in polymorph S2 of Sr3V5F26, without damping, for a field along each Cartesian axis. No wave travels where a curve is missing. Right: the energy-loss function with the assumed widths, which peaks at the longitudinal frequencies.

The widest ranges over which it is hyperbolic without a break, on a grid with steps of 0.16 cm⁻¹, are 717–779, 579–631 and 481–504 cm⁻¹.
